# The statistical mechanics of Zn3Ga8Co

Zn3Ga8Co is treated as an alloy, with no charges. This works out the orderings within each of its polymorphs, which polymorph is lowest at each temperature, and whether it would split into other compounds. These energies come from a learned interatomic potential, not from DFT, and are for static structures at zero pressure. Heights are in meV per atom above the lowest state that the search found. A structure is given by its space group, its conventional cell in Å and degrees, and one atom of each site, with its Wyckoff position and fractional coordinates. Wave vectors and meshes refer to the primitive cell that was calculated, which isn't always the one printed. An atom's neighbours are those within 1.2 times the distance of its nearest, with each distance scaled by the two atoms' covalent radii, and any within the sum of those radii.

## Exchanges

The energy in eV to exchange two atoms and relax, from the cheapest to the dearest exchange tried:
In S1, in a cell of 48 atoms: Co with Zn, 0.38 to 1.14; Co with Ga, 1.91 to 2.25; Zn with Ga, 0.21 to 0.28.
In S3, in a cell of 48 atoms: Co with Zn, 1.30 to 1.96; Co with Ga, 1.34 to 2.63; Zn with Ga, 0.06 to 0.18.
In S82, in a cell of 48 atoms: Co with Zn, 0.00 to 0.92; Co with Ga, 1.42 to 1.94; Zn with Ga, 0.11 to 0.37.
In S89, in a cell of 48 atoms: Co with Zn, -0.35 to 1.00; Co with Ga, 1.38 to 2.21; Zn with Ga, 0.09 to 0.28.
In S91, in a cell of 48 atoms: Co with Zn, 0.03 to 0.96; Co with Ga, 1.55 to 2.00; Zn with Ga, 0.18 to 0.31.
In S119, in a cell of 48 atoms: Co with Zn, 0.34 to 1.42; Co with Ga, 0.67 to 2.01; Zn with Ga, 0.01 to 0.30.

## Framework F1

Framework F1 was taken from state S1. In its cell of 48 atoms, Zn and Ga share sites, which gives 21090682613 arrangements. With the shared sites taken as alike it has space group I422, and 32 symmetry operations map the cell on itself. 3428 distinct ones were relaxed. A lattice cluster expansion proposed most of them, by importance sampling, but every energy is the potential's own. In 2 the atoms left the framework as they relaxed.

At 300 K, kT = 0.02585 eV. For F1, the 10 largest terms g exp(−ΔE/kT), with ΔE in eV for the cell of 48 atoms above its lowest ordering, and g the number of arrangements that an ordering stands for:
1 × exp(−0.0000/0.02585) = 1
32 × exp(−0.2133/0.02585) = 0.00835
32 × exp(−0.2367/0.02585) = 0.00338
32 × exp(−0.2467/0.02585) = 0.002293
32 × exp(−0.2529/0.02585) = 0.001805
32 × exp(−0.2541/0.02585) = 0.001726
32 × exp(−0.2552/0.02585) = 0.001651
32 × exp(−0.2567/0.02585) = 0.001559
32 × exp(−0.2570/0.02585) = 0.001538
32 × exp(−0.2587/0.02585) = 0.001444
The other 3418 orderings add 0.002306.
Z = 1.026, so F = −kT ln Z = -0.0007 eV for the cell, or -0.01 meV/atom. The mean ΔE is 0.0062 eV, so S = ln Z + ⟨ΔE⟩/kT = 0.026 + 0.238 = 0.264 k for the cell, against ln 21090682613 = 23.772 k for a random arrangement.

At 900 K, kT = 0.07756 eV. For F1, the 10 largest terms g exp(−ΔE/kT), with ΔE in eV for the cell of 48 atoms above its lowest ordering, and g the number of arrangements that an ordering stands for:
32 × exp(−0.2133/0.07756) = 2.045
32 × exp(−0.2367/0.07756) = 1.513
32 × exp(−0.2467/0.07756) = 1.329
32 × exp(−0.2529/0.07756) = 1.227
32 × exp(−0.2541/0.07756) = 1.209
32 × exp(−0.2552/0.07756) = 1.191
2.024e+04 × exp(−0.7562/0.07756) = 1.179
32 × exp(−0.2567/0.07756) = 1.169
32 × exp(−0.2570/0.07756) = 1.164
1.125e+04 × exp(−0.7128/0.07756) = 1.146
The other 3418 orderings add 275.3.
Z = 288.5, so F = −kT ln Z = -0.4393 eV for the cell, or -9.15 meV/atom. The mean ΔE is 0.7965 eV, so S = ln Z + ⟨ΔE⟩/kT = 5.665 + 10.270 = 15.935 k for the cell, against ln 21090682613 = 23.772 k for a random arrangement.

For F1 against temperature: the mean energy and the free energy of the arrangements (meV/atom above the lowest state, without vibrations), their entropy and heat capacity (k per atom), the lowest ordering's share, and the Warren–Cowley parameters of nearest shared sites (Zn-Ga), which are negative where unlike neighbours are commoner than by chance. Where the atoms' sizes differ much, that shell can miss the longer bonds, and since the parameters are normalised by the overall composition they can then pass their usual bounds. An ordering's symmetry copies count as arrangements here. A random arrangement's entropy is 0.495 k per atom.
100 K: E 0.0, F 0.0, S 0.000, C 0.000, lowest 100%, α -0.34
200 K: E 0.0, F 0.0, S 0.000, C 0.001, lowest 100%, α -0.34
300 K: E +0.1, F 0.0, S 0.005, C 0.046, lowest 97%, α -0.34
450 K: E +2.5, F -0.4, S 0.075, C 0.332, lowest 58%, α -0.33; 5.4% rests on samples worth 87 independent ones
600 K: E +7.6, F -2.2, S 0.189, C 0.420, lowest 14%, α -0.29; 41% rests on samples worth 176 independent ones
750 K: E +12.7, F -5.2, S 0.276, C 0.347, lowest 2.1%, α -0.25; 76% rests on samples worth 344 independent ones
900 K: E +16.6, F -9.2, S 0.332, C 0.267, lowest 0.3%, α -0.23; 91% rests on samples worth 537 independent ones
1050 K: E +19.7, F -13.7, S 0.369, C 0.215, lowest 0.1%, α -0.20; 97% rests on samples worth 706 independent ones
1200 K: E +22.2, F -18.6, S 0.395, C 0.178, lowest under 0.05%, α -0.18; 99% rests on samples worth 827 independent ones
1500 K: E +26.1, F -29.3, S 0.429, C 0.127, lowest under 0.05%, α -0.15; 100% rests on samples worth 940 independent ones
1800 K: E +28.9, F -40.7, S 0.449, C 0.094, lowest under 0.05%, α -0.13; 100% rests on samples worth 962 independent ones

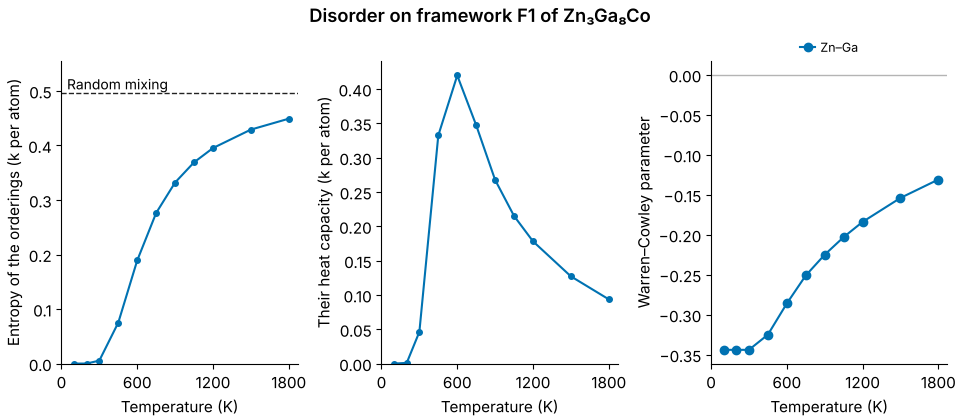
The orderings of framework F1 in equilibrium, without vibrations. Their entropy is 0.005 k per atom at 300 K and 0.332 at 900 K, against 0.495 for random mixing. A negative Warren–Cowley parameter means that unlike neighbours are commoner than by chance.

The lowest ordering of F1:
I422; a 6.245, b 6.245, c 9.982, α 90.0, β 90.0, γ 90.0
Zn 2b 0.500 0.500 0.000
Zn 4e 0.000 0.000 0.747
Ga 16k 0.363 0.837 0.613
Co 2a 0.000 0.000 0.000
Zn has 10 neighbours at 2.46–2.83 Å; Ga has 8 neighbours at 2.53–2.86 Å; Co has 10 neighbours at 2.53 Å.
Volume 16.22 Å³/atom. Energy 0.0 meV/atom.

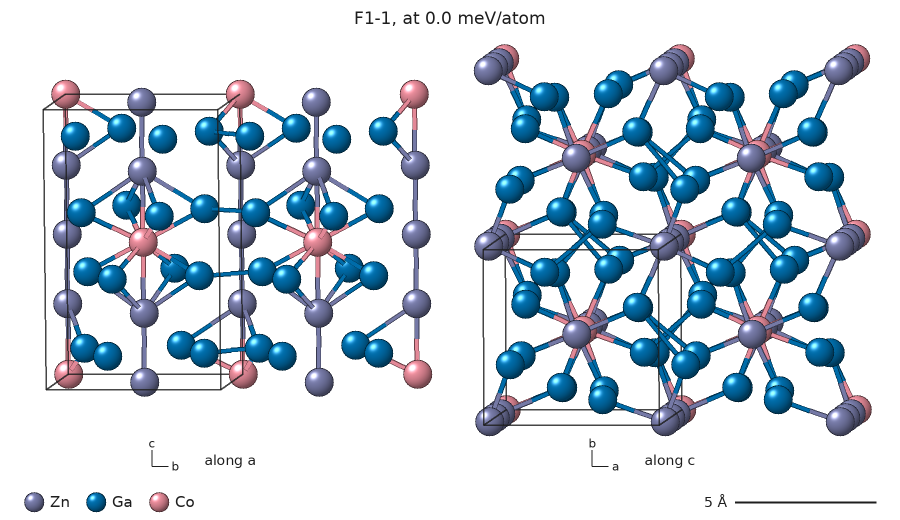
F1-1, at 0.0 meV/atom, seen along a (left) and along c (right), with its conventional cell outlined.

The special quasirandom structure of F1, relaxed:
P1; a 8.977, b 9.049, c 11.657, α 67.3, β 67.9, γ 89.9
Zn 0.297 0.149 0.894
Zn 0.879 0.875 0.250
Zn 0.834 0.709 0.122
Zn 0.700 0.559 0.397
Zn 0.899 0.091 0.371
Zn 0.552 0.913 0.391
Zn 0.135 0.614 0.758
Zn 0.141 0.793 0.897
Zn 0.360 0.374 0.250
Zn 0.532 0.674 0.112
Zn 0.343 0.207 0.108
Zn 0.538 0.208 0.405
Ga 0.490 0.981 0.005
Ga 0.651 0.612 0.750
Ga 0.639 0.126 0.752
Ga 0.807 0.434 0.608
Ga 0.599 0.973 0.601
Ga 0.966 0.796 0.625
Ga 0.433 0.602 0.600
Ga 0.454 0.788 0.874
Ga 0.659 0.304 0.900
Ga 0.823 0.943 0.889
Ga 0.756 0.766 0.500
Ga 0.821 0.388 0.262
Ga 0.052 0.170 0.107
Ga 0.216 0.548 0.101
Ga 0.651 0.325 0.130
Ga 0.077 0.714 0.378
Ga 0.994 0.477 0.012
Ga 0.153 0.098 0.754
Ga 0.300 0.920 0.612
Ga 0.094 0.474 0.609
Ga 0.463 0.304 0.617
Ga 0.936 0.093 0.596
Ga 0.964 0.286 0.879
Ga 0.329 0.445 0.881
Ga 0.788 0.645 0.910
Ga 0.237 0.265 0.505
Ga 0.389 0.898 0.254
Ga 0.717 0.045 0.114
Ga 0.170 0.837 0.103
Ga 0.191 0.050 0.384
Ga 0.412 0.581 0.376
Ga 0.036 0.420 0.374
Co 0.996 0.000 0.994
Co 0.245 0.757 0.498
Co 0.504 0.498 0.991
Co 0.750 0.257 0.505
Zn has 7 to 10 neighbours at 2.45–2.97 Å (uncounted ones from 3.02); Ga has 5 to 10 neighbours at 2.38–3.00 Å (uncounted ones from 2.82); Co has 10 neighbours at 2.38–2.68 Å.
Volume 16.61 Å³/atom. Energy +44.7 meV/atom.

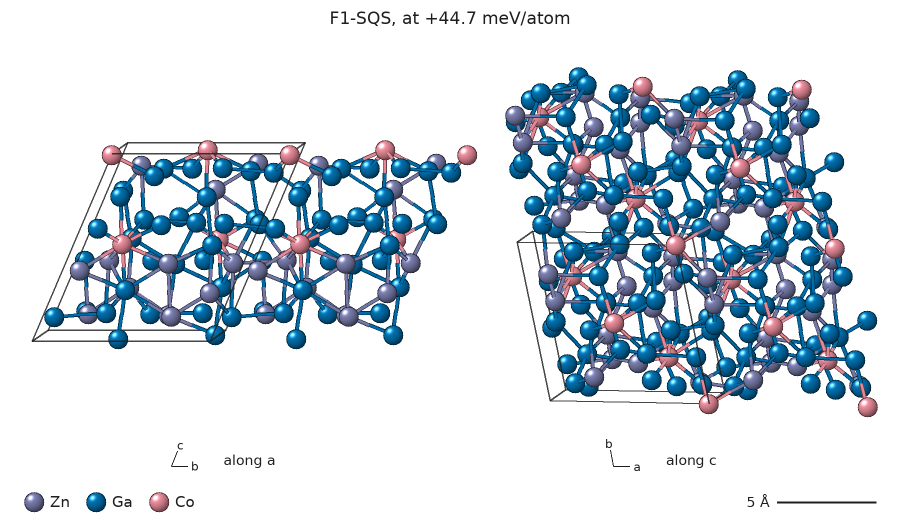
F1-SQS, at +44.7 meV/atom, seen along a (left) and along c (right), with its conventional cell outlined.

## Framework F2

Framework F2 was taken from state S3. In its cell of 48 atoms, Zn and Ga share sites, which gives 21090682613 arrangements. With the shared sites taken as alike it has space group P-1, and 4 symmetry operations map the cell on itself. 1952 distinct ones were relaxed. A lattice cluster expansion proposed most of them, by importance sampling, but every energy is the potential's own. In 11 the atoms left the framework as they relaxed.

At 300 K, kT = 0.02585 eV. For F2, the 10 largest terms g exp(−ΔE/kT), with ΔE in eV for the cell of 48 atoms above its lowest ordering, and g the number of arrangements that an ordering stands for:
1.413e+05 × exp(−0.1912/0.02585) = 86.79
3.274e+05 × exp(−0.2280/0.02585) = 48.4
2.069e+05 × exp(−0.2309/0.02585) = 27.36
4.657e+04 × exp(−0.1972/0.02585) = 22.68
5.001e+05 × exp(−0.2633/0.02585) = 18.85
9.534e+04 × exp(−0.2206/0.02585) = 18.76
1.182e+05 × exp(−0.2274/0.02585) = 17.9
5784 × exp(−0.1499/0.02585) = 17.57
2.875e+04 × exp(−0.1917/0.02585) = 17.3
1.708e+04 × exp(−0.1840/0.02585) = 13.83
The other 1942 orderings add 507.3.
Z = 796.7, so F = −kT ln Z = -0.1727 eV for the cell, or -3.60 meV/atom. The mean ΔE is 0.2330 eV, so S = ln Z + ⟨ΔE⟩/kT = 6.681 + 9.013 = 15.694 k for the cell, against ln 21090682613 = 23.772 k for a random arrangement.

At 900 K, kT = 0.07756 eV. For F2, the 10 largest terms g exp(−ΔE/kT), with ΔE in eV for the cell of 48 atoms above its lowest ordering, and g the number of arrangements that an ordering stands for:
5.26e+06 × exp(−0.3469/0.07756) = 6.005e+04
1.346e+07 × exp(−0.4361/0.07756) = 4.863e+04
6.277e+06 × exp(−0.3936/0.07756) = 3.924e+04
2.316e+07 × exp(−0.4994/0.07756) = 3.698e+04
7.597e+06 × exp(−0.4241/0.07756) = 3.206e+04
2.158e+07 × exp(−0.5060/0.07756) = 3.168e+04
9.385e+06 × exp(−0.4454/0.07756) = 3.007e+04
4.496e+06 × exp(−0.3940/0.07756) = 2.795e+04
1.217e+07 × exp(−0.4766/0.07756) = 2.609e+04
1.702e+06 × exp(−0.3241/0.07756) = 2.606e+04
The other 1942 orderings add 3.889e+06.
Z = 4.248e+06, so F = −kT ln Z = -1.1837 eV for the cell, or -24.66 meV/atom. The mean ΔE is 0.4938 eV, so S = ln Z + ⟨ΔE⟩/kT = 15.262 + 6.367 = 21.628 k for the cell, against ln 21090682613 = 23.772 k for a random arrangement.

For F2 against temperature: the mean energy and the free energy of the arrangements (meV/atom above the lowest state, without vibrations), their entropy and heat capacity (k per atom), the lowest ordering's share, and the Warren–Cowley parameters of nearest shared sites (Zn-Ga), which are negative where unlike neighbours are commoner than by chance. Where the atoms' sizes differ much, that shell can miss the longer bonds, and since the parameters are normalised by the overall composition they can then pass their usual bounds. An ordering's symmetry copies count as arrangements here. A random arrangement's entropy is 0.495 k per atom.
100 K: E +3.8, F +3.6, S 0.027, C 0.054, lowest 47%, α -0.13; 6.8% rests on samples worth 1 independent ones
200 K: E +6.7, F +2.7, S 0.235, C 0.415, lowest 5.0%, α -0.17; 81% rests on samples worth 27 independent ones
300 K: E +8.6, F +0.1, S 0.327, C 0.143, lowest 0.1%, α -0.16; 99% rests on samples worth 40 independent ones
450 K: E +10.3, F -4.5, S 0.382, C 0.131, lowest under 0.05%, α -0.15; 100% rests on samples worth 114 independent ones
600 K: E +11.9, F -9.7, S 0.416, C 0.107, lowest under 0.05%, α -0.13; 100% rests on samples worth 210 independent ones
750 K: E +13.1, F -15.2, S 0.437, C 0.081, lowest under 0.05%, α -0.12; 100% rests on samples worth 293 independent ones
900 K: E +14.0, F -20.9, S 0.451, C 0.064, lowest under 0.05%, α -0.11; 100% rests on samples worth 355 independent ones
1050 K: E +14.8, F -26.8, S 0.459, C 0.051, lowest under 0.05%, α -0.11; 100% rests on samples worth 401 independent ones
1200 K: E +15.4, F -32.8, S 0.466, C 0.043, lowest under 0.05%, α -0.10; 100% rests on samples worth 434 independent ones
1500 K: E +16.3, F -44.9, S 0.474, C 0.031, lowest under 0.05%, α -0.09; 100% rests on samples worth 470 independent ones
1800 K: E +17.0, F -57.3, S 0.479, C 0.024, lowest under 0.05%, α -0.09; 100% rests on samples worth 483 independent ones

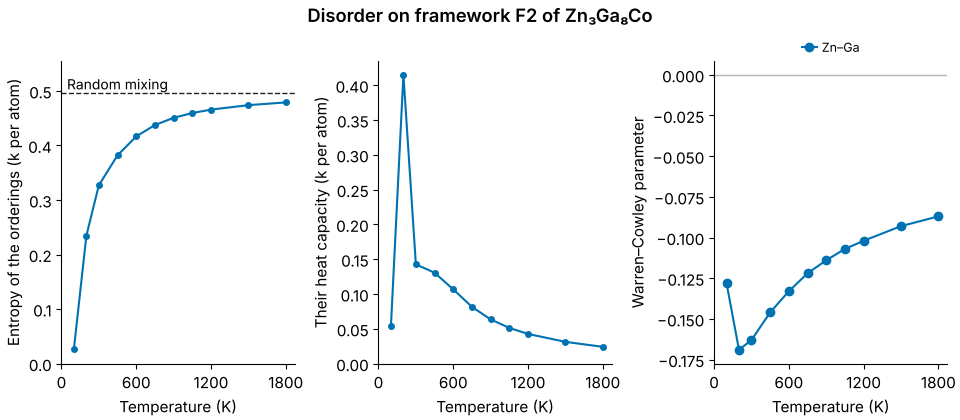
The orderings of framework F2 in equilibrium, without vibrations. Their entropy is 0.327 k per atom at 300 K and 0.451 at 900 K, against 0.495 for random mixing. A negative Warren–Cowley parameter means that unlike neighbours are commoner than by chance.

The lowest ordering of F2:
P-1; a 6.159, b 6.456, c 11.831, α 101.8, β 90.1, γ 118.4
Zn 2i 0.154 0.306 0.622
Zn 2i 0.614 0.630 0.752
Zn 2i 0.786 0.490 0.562
Ga 2i 0.638 0.808 0.564
Ga 2i 0.043 0.651 0.764
Ga 2i 0.217 0.878 0.566
Ga 2i 0.221 0.860 0.242
Ga 2i 0.619 0.842 0.230
Ga 2i 0.994 0.979 0.100
Ga 2i 0.466 0.869 0.905
Ga 1c 0.000 0.500 0.000
Ga 1e 0.500 0.500 0.000
Co 2i 0.788 0.573 0.154
Zn has 8 or 9 neighbours at 2.53–2.97 Å; Ga has 2 to 8 neighbours at 2.35–2.95 Å (uncounted ones from 2.91); Co has 9 neighbours at 2.35–2.57 Å.
Volume 16.77 Å³/atom. Energy +3.7 meV/atom.

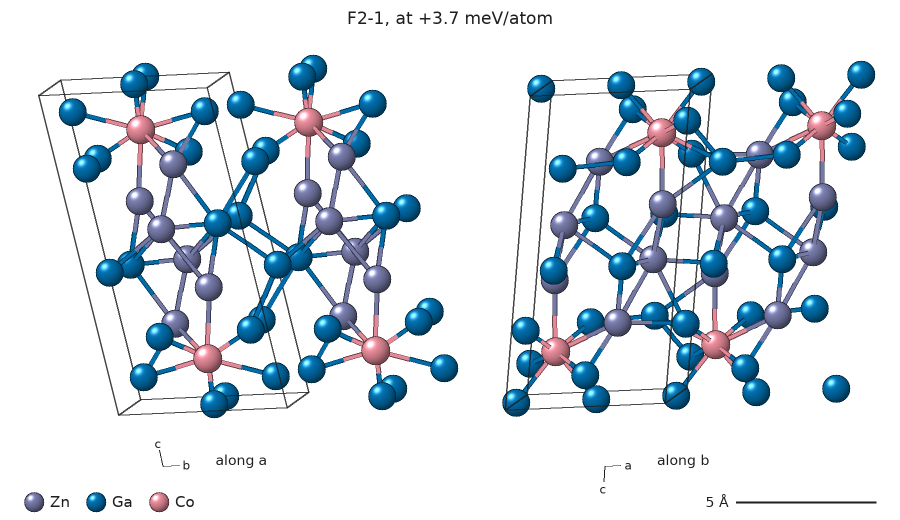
F2-1, at +3.7 meV/atom, seen along a (left) and along b (right), with its conventional cell outlined.

The special quasirandom structure of F2, relaxed:
P1; a 6.429, b 10.928, c 12.298, α 69.6, β 84.8, γ 87.4
Zn 0.037 0.253 0.375
Zn 0.745 0.385 0.224
Zn 0.598 0.235 0.433
Zn 0.414 0.441 0.096
Zn 0.599 0.743 0.376
Zn 0.783 0.479 0.394
Zn 0.019 0.673 0.434
Zn 0.881 0.481 0.795
Zn 0.752 0.119 0.763
Zn 0.920 0.297 0.569
Zn 0.256 0.248 0.001
Zn 0.116 0.499 0.227
Ga 0.056 0.075 0.243
Ga 0.117 0.898 0.464
Ga 0.876 0.728 0.631
Ga 0.866 0.063 0.566
Ga 0.977 0.917 0.771
Ga 0.713 0.983 0.417
Ga 0.371 0.012 0.749
Ga 0.236 0.634 0.745
Ga 0.469 0.806 0.565
Ga 0.588 0.808 0.767
Ga 0.291 0.072 0.533
Ga 0.574 0.558 0.907
Ga 0.798 0.240 0.095
Ga 0.488 0.997 0.989
Ga 0.230 0.742 0.905
Ga 0.752 0.744 0.006
Ga 0.582 0.012 0.216
Ga 0.415 0.215 0.257
Ga 0.507 0.574 0.242
Ga 0.468 0.282 0.622
Ga 0.342 0.582 0.547
Ga 0.445 0.421 0.777
Ga 0.257 0.427 0.439
Ga 0.240 0.852 0.261
Ga 0.076 0.298 0.752
Ga 0.743 0.518 0.590
Ga 0.072 0.059 0.903
Ga 0.274 0.747 0.095
Ga 0.918 0.952 0.103
Ga 0.014 0.493 0.005
Ga 0.704 0.247 0.906
Ga 0.908 0.702 0.229
Co 0.906 0.682 0.847
Co 0.094 0.307 0.162
Co 0.399 0.184 0.834
Co 0.583 0.821 0.154
Zn has 2 to 10 neighbours at 2.39–3.02 Å (uncounted ones from 2.93); Ga has 2 to 9 neighbours at 2.35–3.09 Å (uncounted ones from 2.84); Co has 9 neighbours at 2.35–2.58 Å.
Volume 16.81 Å³/atom. Energy +20.2 meV/atom.

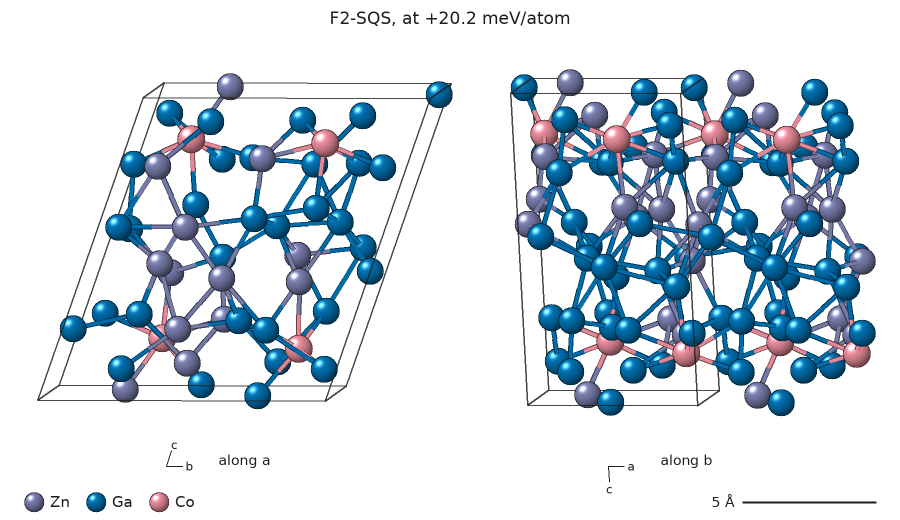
F2-SQS, at +20.2 meV/atom, seen along a (left) and along b (right), with its conventional cell outlined.

## Framework F3

Framework F3 was taken from state S119. In its cell of 48 atoms, Zn and Ga share sites, which gives 21090682613 arrangements. With the shared sites taken as alike it has space group P422, and 8 symmetry operations map the cell on itself. 1473 distinct ones were relaxed. A lattice cluster expansion proposed most of them, by importance sampling, but every energy is the potential's own. In 280 the atoms left the framework as they relaxed.

At 300 K, kT = 0.02585 eV. For F3, the 10 largest terms g exp(−ΔE/kT), with ΔE in eV for the cell of 48 atoms above its lowest ordering, and g the number of arrangements that an ordering stands for:
1 × exp(−0.0000/0.02585) = 1
8 × exp(−0.1757/0.02585) = 0.008933
8 × exp(−0.1829/0.02585) = 0.006774
8 × exp(−0.2012/0.02585) = 0.003333
8 × exp(−0.2029/0.02585) = 0.003123
8 × exp(−0.2146/0.02585) = 0.001989
8 × exp(−0.2159/0.02585) = 0.001888
8 × exp(−0.2206/0.02585) = 0.001574
8 × exp(−0.2247/0.02585) = 0.001344
8 × exp(−0.2253/0.02585) = 0.001315
The other 1463 orderings add 0.01594.
Z = 1.046, so F = −kT ln Z = -0.0012 eV for the cell, or -0.02 meV/atom. The mean ΔE is 0.0095 eV, so S = ln Z + ⟨ΔE⟩/kT = 0.045 + 0.369 = 0.415 k for the cell, against ln 21090682613 = 23.772 k for a random arrangement.

At 900 K, kT = 0.07756 eV. For F3, the 10 largest terms g exp(−ΔE/kT), with ΔE in eV for the cell of 48 atoms above its lowest ordering, and g the number of arrangements that an ordering stands for:
2.58e+04 × exp(−0.6518/0.07756) = 5.777
1.171e+05 × exp(−0.7890/0.07756) = 4.47
8760 × exp(−0.5946/0.07756) = 4.1
1.426e+05 × exp(−0.8127/0.07756) = 4.012
1.06e+04 × exp(−0.6137/0.07756) = 3.877
3.572e+04 × exp(−0.7099/0.07756) = 3.783
5.492e+04 × exp(−0.7436/0.07756) = 3.766
1.192e+04 × exp(−0.6255/0.07756) = 3.744
9290 × exp(−0.6083/0.07756) = 3.645
1.055e+05 × exp(−0.8001/0.07756) = 3.49
The other 1463 orderings add 379.5.
Z = 420.2, so F = −kT ln Z = -0.4685 eV for the cell, or -9.76 meV/atom. The mean ΔE is 0.7906 eV, so S = ln Z + ⟨ΔE⟩/kT = 6.041 + 10.194 = 16.235 k for the cell, against ln 21090682613 = 23.772 k for a random arrangement.

For F3 against temperature: the mean energy and the free energy of the arrangements (meV/atom above the lowest state, without vibrations), their entropy and heat capacity (k per atom), the lowest ordering's share, and the Warren–Cowley parameters of nearest shared sites (Zn-Ga), which are negative where unlike neighbours are commoner than by chance. Where the atoms' sizes differ much, that shell can miss the longer bonds, and since the parameters are normalised by the overall composition they can then pass their usual bounds. An ordering's symmetry copies count as arrangements here. A random arrangement's entropy is 0.495 k per atom.
100 K: E +2.6, F +2.6, S 0.000, C 0.000, lowest 100%, α -0.19
200 K: E +2.7, F +2.6, S 0.000, C 0.002, lowest 100%, α -0.19
300 K: E +2.8, F +2.6, S 0.009, C 0.064, lowest 96%, α -0.19
450 K: E +5.6, F +2.1, S 0.090, C 0.364, lowest 50%, α -0.16; 12% rests on samples worth 48 independent ones
600 K: E +10.8, F +0.1, S 0.206, C 0.392, lowest 10%, α -0.12; 57% rests on samples worth 90 independent ones
750 K: E +15.4, F -3.1, S 0.285, C 0.319, lowest 1.4%, α -0.10; 86% rests on samples worth 145 independent ones
900 K: E +19.1, F -7.1, S 0.338, C 0.263, lowest 0.2%, α -0.09; 96% rests on samples worth 207 independent ones
1050 K: E +22.2, F -11.7, S 0.375, C 0.213, lowest under 0.05%, α -0.09; 99% rests on samples worth 264 independent ones
1200 K: E +24.7, F -16.8, S 0.401, C 0.171, lowest under 0.05%, α -0.09; 100% rests on samples worth 302 independent ones
1500 K: E +28.3, F -27.6, S 0.432, C 0.113, lowest under 0.05%, α -0.08; 100% rests on samples worth 338 independent ones
1800 K: E +30.7, F -39.0, S 0.449, C 0.077, lowest under 0.05%, α -0.08; 100% rests on samples worth 346 independent ones

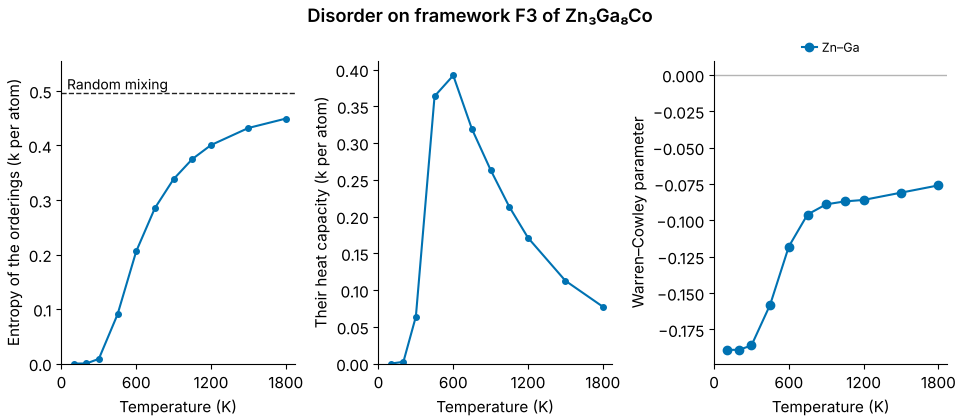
The orderings of framework F3 in equilibrium, without vibrations. Their entropy is 0.009 k per atom at 300 K and 0.338 at 900 K, against 0.495 for random mixing. A negative Warren–Cowley parameter means that unlike neighbours are commoner than by chance.

The lowest ordering of F3:
P1; a 6.244, b 6.245, c 20.000, α 90.0, β 90.0, γ 90.0
Zn 0.997 0.003 0.002
Zn 0.998 0.002 0.751
Zn 0.498 0.503 0.749
Zn 0.498 0.503 0.997
Zn 0.499 0.501 0.625
Zn 0.498 0.502 0.873
Zn 0.999 0.002 0.125
Zn 0.998 0.001 0.499
Zn 0.999 0.002 0.247
Zn 0.499 0.501 0.252
Zn 0.497 0.502 0.501
Zn 0.498 0.502 0.377
Ga 0.662 0.864 0.569
Ga 0.135 0.339 0.819
Ga 0.861 0.665 0.820
Ga 0.336 0.138 0.569
Ga 0.335 0.865 0.820
Ga 0.135 0.665 0.569
Ga 0.862 0.338 0.569
Ga 0.660 0.140 0.819
Ga 0.334 0.140 0.932
Ga 0.862 0.665 0.681
Ga 0.136 0.338 0.681
Ga 0.661 0.865 0.931
Ga 0.135 0.666 0.932
Ga 0.335 0.865 0.681
Ga 0.662 0.139 0.681
Ga 0.860 0.339 0.931
Ga 0.635 0.837 0.069
Ga 0.135 0.339 0.318
Ga 0.860 0.665 0.318
Ga 0.363 0.166 0.068
Ga 0.335 0.864 0.318
Ga 0.163 0.638 0.069
Ga 0.834 0.367 0.068
Ga 0.662 0.139 0.318
Ga 0.336 0.139 0.430
Ga 0.835 0.637 0.181
Ga 0.163 0.366 0.181
Ga 0.661 0.864 0.430
Ga 0.135 0.664 0.430
Ga 0.363 0.837 0.181
Ga 0.635 0.166 0.181
Ga 0.860 0.339 0.430
Co 0.999 0.001 0.625
Co 0.998 0.002 0.877
Co 0.998 0.002 0.373
Co 0.499 0.502 0.125
Zn has 10 neighbours at 2.45–2.86 Å; Ga has 8 neighbours at 2.52–2.86 Å; Co has 10 neighbours at 2.51–2.55 Å.
Volume 16.25 Å³/atom. Energy +2.6 meV/atom.

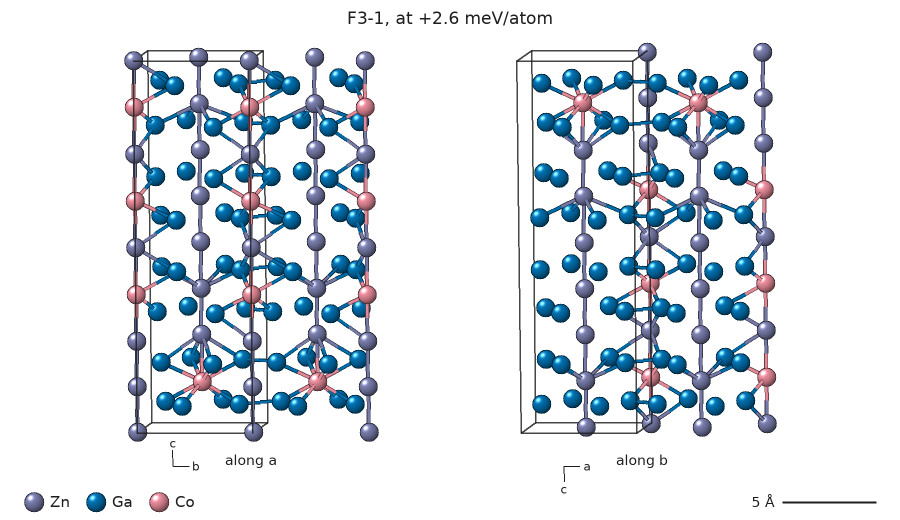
F3-1, at +2.6 meV/atom, seen along a (left) and along b (right), with its conventional cell outlined.

The special quasirandom structure of F3, relaxed:
P1; a 6.364, b 6.387, c 19.607, α 90.4, β 90.2, γ 90.3
Zn 0.503 0.534 0.002
Zn 0.501 0.521 0.371
Zn 0.504 0.520 0.125
Zn 0.851 0.343 0.179
Zn 0.153 0.677 0.178
Zn 0.349 0.142 0.178
Zn 0.652 0.165 0.073
Zn 0.340 0.158 0.317
Zn 0.343 0.833 0.929
Zn 0.171 0.643 0.672
Zn 0.822 0.651 0.934
Zn 0.341 0.135 0.831
Ga 0.973 0.019 0.004
Ga 0.019 0.017 0.246
Ga 0.492 0.480 0.247
Ga 0.339 0.884 0.420
Ga 0.655 0.153 0.428
Ga 0.669 0.879 0.175
Ga 0.863 0.670 0.426
Ga 0.136 0.353 0.426
Ga 0.131 0.672 0.314
Ga 0.862 0.348 0.315
Ga 0.335 0.878 0.068
Ga 0.869 0.663 0.071
Ga 0.659 0.880 0.313
Ga 0.142 0.348 0.078
Ga 0.971 0.998 0.877
Ga 0.999 0.011 0.497
Ga 0.024 0.933 0.751
Ga 0.511 0.428 0.755
Ga 0.485 0.522 0.497
Ga 0.536 0.496 0.627
Ga 0.907 0.325 0.696
Ga 0.592 0.172 0.940
Ga 0.680 0.858 0.681
Ga 0.157 0.394 0.939
Ga 0.351 0.101 0.688
Ga 0.675 0.141 0.573
Ga 0.164 0.597 0.814
Ga 0.835 0.362 0.836
Ga 0.354 0.882 0.564
Ga 0.885 0.663 0.568
Ga 0.615 0.820 0.820
Ga 0.144 0.341 0.574
Co 0.993 0.013 0.372
Co 0.003 0.006 0.123
Co 0.019 0.002 0.624
Co 0.485 0.493 0.875
Zn has 8 to 10 neighbours at 2.41–3.05 Å (uncounted ones from 2.91); Ga has 6 to 10 neighbours at 2.36–3.04 Å (uncounted ones from 2.85); Co has 10 neighbours at 2.36–2.66 Å.
Volume 16.60 Å³/atom. Energy +43.4 meV/atom.

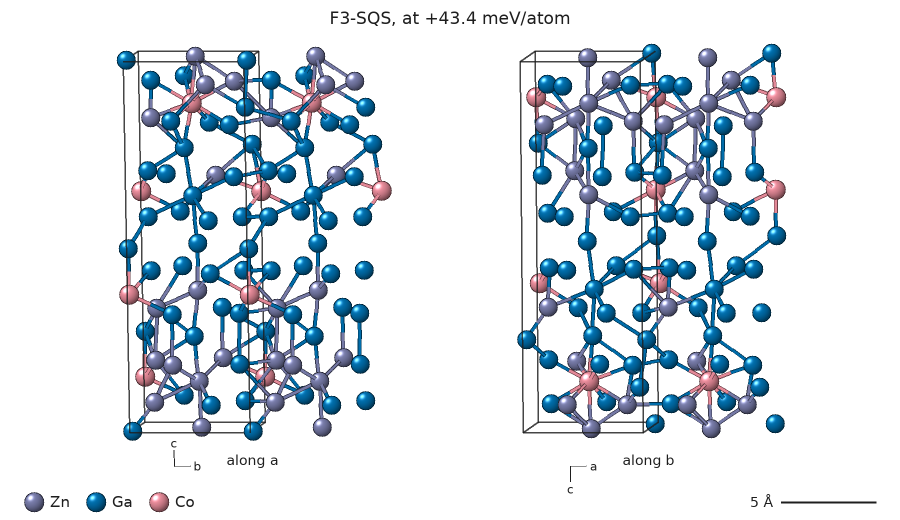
F3-SQS, at +43.4 meV/atom, seen along a (left) and along b (right), with its conventional cell outlined.

## Competing phases

108 phases of these elements were relaxed in the same potential. They are known or predicted structures, some with an element swapped. The lowest mixture of them with the composition Zn3Ga8Co, by shares of the atoms, with formation energies in eV per atom:
0.3333 of ZnGa11Co4 (P2/m), -0.3005
0.2083 of Ga (Cmce), 0.0000
0.4583 of ZnGa (Cmcm), -0.0007
The mixture's formation energy is -0.1005 and that of the lowest state of Zn3Ga8Co is -0.0994 eV per atom, so the crystal lies 1.1 meV/atom above the mixture at 0 K, without zero-point energy. At 0 K in this potential, Zn3Ga8Co is unstable against decomposition into ZnGa11Co4, Ga and ZnGa. A competing phase that the list lacks would raise that height.

Other phases, with the space group that each started in, its formation energy in eV per atom and its height in meV per atom above that mixture's plane:
ZnGa5Co2 (P42/m) -0.300, 0
Zn (P63/mmc) 0.000, +1
Ga3Co (P42/mnm) -0.298, +2
Ga9Co2 (P21/c) -0.216, +3
Ga16Co3 (Ccce) -0.187, +3
Ga5Co (I4/mcm) -0.194, +6
Zn15Ga (P-6m2) 0.006, +8
Zn (R-3m) 0.007, +8
Zn7Ga3 (C2/m) 0.009, +10
Zn3Ga (I4/mmm) 0.011, +12
Zn5Ga2 (I4/mmm) 0.011, +12
Zn7Ga (I4/mmm) 0.012, +13
Zn5Ga3 (P4/mmm) 0.012, +13
Zn2Ga (P-3m1) 0.016, +17
Zn7Ga2 (P-31m) 0.017, +18
Ga (Cmcm) 0.018, +18
Ga (I4/mmm) 0.018, +18
Zn5Ga (P4/mmm) 0.018, +19
Zn13Ga3 (Amm2) 0.018, +19
Ga (Cmcm) 0.021, +21
Zn8Ga (I4/mmm) 0.020, +22
Zn4Ga (R-3m) 0.024, +26
Zn (Fm-3m) 0.024, +26
Zn13Co (C2/m) -0.060, +27
Zn3Ga8 (Pm-3m) 0.027, +27
ZnGa2Co (P42/mnm) -0.272, +29
Zn3Ga7Co2 (C2/c) -0.167, +33
Zn5Ga2 (Ibam) 0.034, +35
Zn2Ga5 (I4/mmm) 0.035, +35
Zn15Co (P-6m2) -0.021, +55
Zn53Co7 (P2) -0.086, +55
Zn11Ga (I41/amd) 0.054, +55
Zn22Co3 (C2/m) -0.087, +58
Ga3Co (Cmcm) -0.240, +61
Ga2Co (P4/mmm) -0.321, +80
Ga4Co (Im-3m) -0.156, +84
Zn11Co2 (I-43m) -0.101, +85
Zn17Co3 (P62) -0.084, +97
Ga5Co2 (P63/mmc) -0.244, +99
Ga2Co (Fddd) -0.292, +108
Ga2Co (Cmcm) -0.270, +130
Zn6Co (Cmcm) -0.041, +132
Ga5Co3 (P-1) -0.318, +132
Ga7Co3 (Im-3m) -0.227, +133
Zn5Co (Cmmm) -0.044, +158
Ga3Co2 (P-3m1) -0.305, +176
ZnGaCo (Pmmm) -0.224, +177
Ga5Co3 (P-4n2) -0.262, +189
Zn4Co (I4/m) -0.050, +192
Ga9Co7 (C2/m) -0.332, +193
Zn10Co3 (Fmm2) -0.084, +194
Ga4Co3 (R-3m) -0.308, +207
Ga5Co4 (Cmmm) -0.326, +208
Ga4Co3 (C2/m) -0.298, +217
Ga6Co5 (Immm) -0.329, +217
Ga9Co8 (C2/m) -0.336, +229
Zn3Co (Pm-3m) -0.069, +233
Ga10Co9 (P2/m) -0.332, +238
Zn3Co (P63/mmc) -0.063, +238
Zn3Co (I4/mmm) -0.058, +243
GaCo (Pm-3m) -0.338, +263
Zn9Co4 (I-43m) -0.080, +291
ZnGa5Co6 (Cmmm) -0.310, +291
ZnGa3Co4 (R-3m) -0.293, +308
ZnGa4Co5 (P4/mmm) -0.290, +311
ZnGa3Co4 (P4/mmm) -0.277, +324
ZnGa2Co3 (P4/mmm) -0.255, +346
GaCo (R-3m) -0.247, +354
ZnGaCo2 (Fm-3m) -0.223, +378
Ga5Co6 (C2/m) -0.252, +403
Zn5Co3 (Cmmm) -0.038, +413
Ga2Co3 (P4/mmm) -0.244, +477
Ga9Co13 (C2/m) -0.232, +478
Zn4Co3 (I4/mmm) -0.027, +489
Zn5Co4 (I4/mmm) -0.022, +512
Ga3Co5 (Cmmm) -0.234, +517
ZnCo (P4/nmm) -0.030, +571
ZnCo (P4/mmm) -0.011, +591
ZnCo (Fd-3m) -0.008, +594
ZnCo (P-6m2) 0.003, +605
Zn3Co4 (I4/mmm) -0.027, +660
Ga3Co7 (C2/m) -0.172, +669
GaCo3 (Fm-3m) -0.154, +748
GaCo3 (I4/mmm) -0.154, +748
GaCo3 (Pmmn) -0.145, +756
ZnCo2 (I4/mmm) -0.025, +777
GaCo3 (Pm-3m) -0.112, +789
ZnCo2 (P-3m1) 0.007, +809
GaCo4 (P-1) -0.098, +864
Ga3Co13 (Amm2) -0.084, +892
ZnCo3 (P4/mmm) -0.002, +900
GaCo5 (C2/m) -0.088, +913
ZnCo3 (Fm-3m) 0.014, +915
ZnCo3 (I4/mmm) 0.020, +921
ZnCo3 (Pm-3m) 0.040, +941
ZnCo4 (I4/m) 0.010, +972
Zn3Co13 (Amm2) 0.011, +988
GaCo8 (I4/mmm) -0.063, +1005
ZnCo5 (P-62m) 0.006, +1008
ZnCo8 (I4/mmm) 0.003, +1071
Co (P-3m1) 0.000, +1202
Co (P63/mmc) 0.000, +1202
Co (P63/mmc) 0.004, +1206
Co (Fm-3m) 0.009, +1211

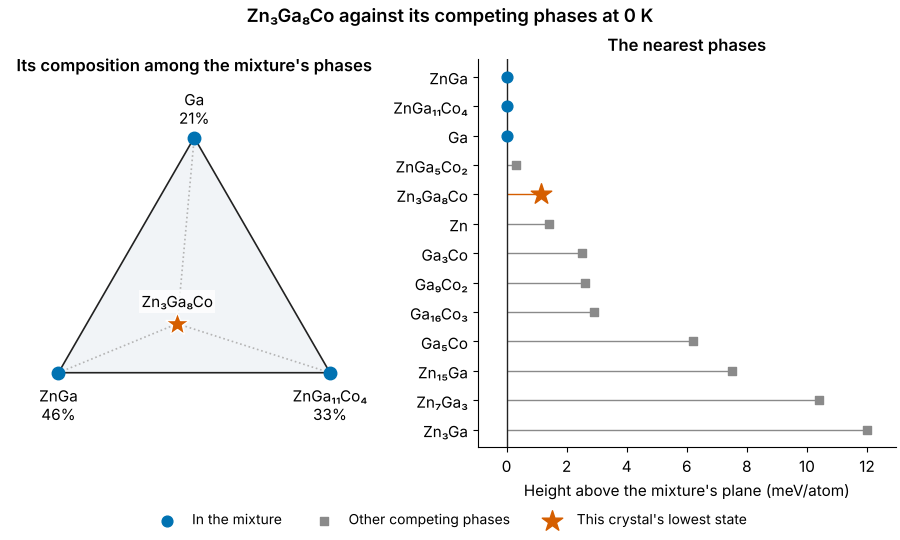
At 0 K the lowest state of Zn3Ga8Co lies 1.1 meV/atom above the lowest mixture of the competing phases that were tried, which by shares of the atoms is 46% ZnGa, 33% ZnGa11Co4 and 21% Ga. On the right, the lowest form of each nearby phase is set against a plane through the mixture's energies.

## The polymorphs against temperature

A polymorph is one ordered structure, or one framework with all its orderings, and states of nearly the same structure count as one. Its free energy is its static energy, with the free energy of its own orderings if it has any, plus harmonic vibrations, which for a framework are interpolated between those of up to three orderings. The symmetry copies of a framework's lowest ordering don't count as entropy in it. Polymorphs don't mix: at each temperature the crystal takes the one of lowest free energy. The harmonic estimate flatters floppy frameworks, above all when hot, and knows nothing of melting. Orderings are worked out for only a few frameworks at most, so any other polymorph has no entropy of mixing, and its free energy is an upper bound.

The polymorphs in order of free energy at 300 K, with the space group (at a tolerance of its own, so it can differ from the other tables') and the volume in Å³/atom of the lowest state, and the energy in meV per atom above the products: static, and then the free energy at 100, 300, 600 and 900 K:
F2, P-1, 16.77: +4.9; +5.5, +3.8, -0.5, -6.6 (orderings of one framework)
F1, I422, 16.22: +1.1; +1.4, +4.3, +7.3, +3.1 (orderings of one framework)
F3, P422, 16.25: +3.8; +3.8, +6.2, +8.5, +4.2 (orderings of one framework)
S82, P1, 16.27: +8.3; +8.3, +10.8, +17.2, +23.6
S91, P4/mcc, 16.27: +8.5; +8.5, +11.0, +17.4, +23.8
S89, C2, 16.27: +8.4; +8.5, +11.0, +17.4, +23.9
S131, P-1, 16.29: +9.3; +9.3, +11.6, +17.8, +23.9
S122, I222, 16.25: +9.1; +9.1, +11.6, +18.1, +24.4
S225, P1, 16.30: +10.7; +10.6, +12.8, +18.8, +24.8
S218, P1, 16.28: +10.6; +10.6, +13.1, +19.3, +25.6
S337, P1, 16.31: +11.6; +11.3, +13.3, +19.0, +24.6
S403, P1, 16.30: +12.2; +12.0, +14.2, +20.1, +25.9
S441, P2, 16.30: +12.7; +12.4, +14.4, +20.0, +25.6
S259, I222, 16.55: +11.1; +11.7, +14.8, +22.3, +29.8
S515, I4/mcm, 17.02: +13.7; +15.1, +19.0, +27.9, +36.8
S744, C2, 16.71: +17.6; +18.2, +21.2, +28.6, +36.0
S1751, P4/mbm, 17.26: +33.5; +35.0, +38.8, +47.7, +56.6 (vibrations borrowed from the most alike state)

Would Zn3Ga8Co split into other compounds? At each temperature in K, its lowest polymorph, that polymorph's free energy in meV per atom above the products', so that it splits where this is positive, and the reaction:
0 (static): S1, +1.1; 4 Zn3Ga8Co → ZnGa11Co4 + 10 Ga + 11 ZnGa
100: F1, +1.4; 4 Zn3Ga8Co → ZnGa11Co4 + 10 Ga + 11 ZnGa
200: F1, +2.3; 4 Zn3Ga8Co → ZnGa11Co4 + 10 Ga + 11 ZnGa
300: F2, +3.8; 4 Zn3Ga8Co → ZnGa11Co4 + 11 ZnGa + 10 Ga
450: F2, +2.0; 4 Zn3Ga8Co → ZnGa11Co4 + 11 ZnGa + 10 Ga
600: F2, -0.5; 4 Zn3Ga8Co → ZnGa11Co4 + 11 ZnGa + 10 Ga
750: F2, -3.4; 4 Zn3Ga8Co → ZnGa11Co4 + 11 ZnGa + 10 Ga
900: F2, -6.6; 4 Zn3Ga8Co → ZnGa11Co4 + 11 ZnGa + 10 Ga

In this potential, at 100, 200, 300, 450, 600 and 750 K Zn3Ga8Co is within 5 meV/atom of Ga, ZnGa and ZnGa11Co4, which is taken as too close to call; at 900 K it would not split into Ga, ZnGa and ZnGa11Co4. The products are the lowest mixture of the competing phases at each temperature, as ordered harmonic solids or ideal gases at 1 bar. There are no liquids, so a temperature at which a gas appears is rough. They form no solid solutions, which flatters a hot crystal. Nothing here says how fast it would split.

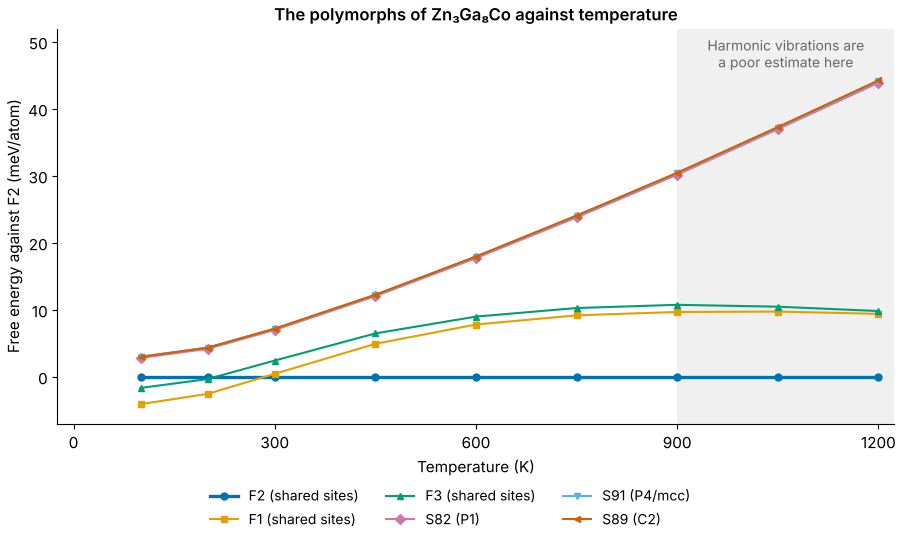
The free energies of the 6 polymorphs that come nearest to the lowest at some temperature up to 900 K, each with harmonic vibrations and any orderings of its own. The lowest is F1 from 100 to 200 K and F2 from 300 to 900 K. The next is F1 at 300 K, 0.4 meV/atom higher, and F1 at 900 K, 9.7 meV/atom higher.

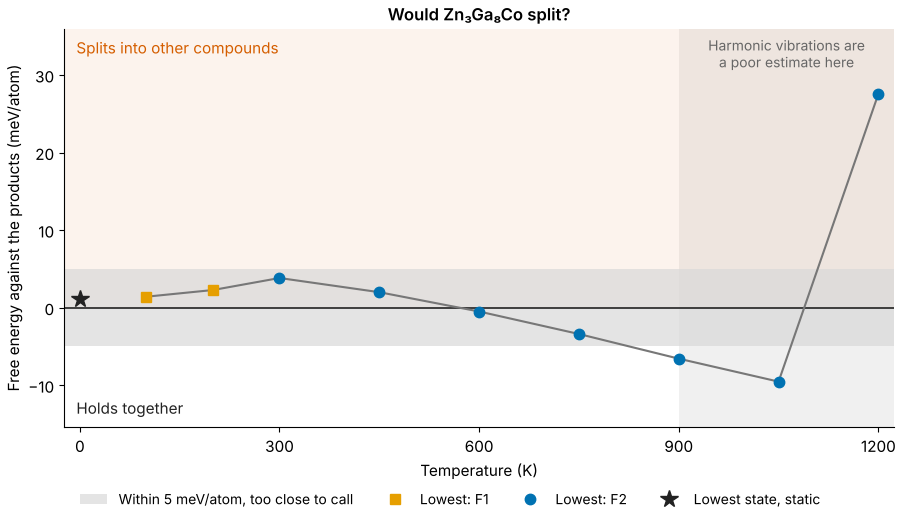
The free energy of the lowest polymorph against the lowest products at each temperature, in the learned potential with harmonic vibrations on both sides. It lies at +3.8 meV/atom at 300 K and -6.6 at 900 K. The products are Ga, ZnGa and ZnGa11Co4 at 300 K, and the same at 900 K. By 1200 K they are Ga, Ga3Co and Zn gas. They form no solid solutions, and nothing is allowed to melt.
